# Thermal conductivity of the lattice: Ba5Mg4Br18, polymorph S1

The DFT runs are in VASP (r²SCAN+rVV10).

The nominal charges in Ba5Mg4Br18 are Ba +2, Mg +2 and Br -1.

The phonons here are calculated in the learned interatomic potential that was used for the structure search.

Phonons carry heat in two ways. Each mode travels as a particle until it is scattered, which gives κ = Σ c·v·v·τ/V from its heat capacity c, group velocity v and lifetime τ. Where branches lie closer together than their widths, heat also passes between them like a wave. That second part, the coherence, comes from the terms of the Green–Kubo formula that join two different branches at one wave vector, each weighted by a Lorentzian of their difference in frequency with the sum of their widths. It is negligible in simple crystals, but its share grows with temperature, and it can dominate in large or soft cells. Both need the modes' widths, and so the cubic part of the energy.

## Polymorph S1

The structure (27 atoms in the primitive cell) is at rest in the potential, and its harmonic constants come from a supercell of 1350 atoms.

### How anharmonic it is

Six supercells were drawn at each temperature from the harmonic phonons' own distribution of displacements, with zero-point motion and without modes under 0.3 THz. The measure is the rms of the force that the harmonic constants miss, over the rms of the whole force. The test's supercell is smaller than the phonons', and has harmonic constants of its own. Perturbation theory is taken here to be rough where that passes 0.4.

| T (K) | All atoms | Mg | Br | Ba |
| --- | --- | --- | --- | --- |
| 100 | 0.212 | 0.215 | 0.210 | 0.212 |
| 300 | 0.456 | 0.544 | 0.442 | 0.354 |
| 600 | 0.621 | 0.714 | 0.608 | 0.480 |

### Third-order force constants

Each atom of the primitive cell was moved by ±0.03 Å along each axis, together with each atom within 6.95 Å of it, in a supercell of 108 atoms. That took 43,092 supercells. From the force F on a third atom, Φ = −[F(+,+) − F(+,−) − F(−,+) + F(−,−)]/(4h²), where h is the step. The constants were kept for the 26,853 ordered sets of three atoms, the first in the primitive cell, that all lie within that range of one another. They should not depend on the order of the three, and averaging over the orders changed them by 4.14%. They should also sum to zero over any one atom, since moving the whole crystal costs nothing. The cut-off breaks that rule slightly, and restoring it changed them by 1.63%.

### Widths

A mode decays into two others, or merges with one, at a rate given by the golden rule, and its width is that rate over 2π. The sum runs over a mesh of 224 wave vectors, of which 114 are distinct, with tetrahedra for the conservation of energy. Natural isotopes add a width that doesn't depend on temperature. Widths here are full widths in THz, and a lifetime is τ = 1/(2π × width). These are the optical modes at Γ. The rule fails for a mode that is wider than its frequency, and overstates the isotopes' width in a flat branch. No separate long-range electric term is added to the phonons, so the splitting of longitudinal from transverse optical modes is missing at Γ and rough near it.

| Mode | THz | Width at 100 K | 300 K | 600 K | From isotopes | Lifetime at 300 K (ps) |
| --- | --- | --- | --- | --- | --- | --- |
| 4 | 0.78 | 0.0203 | 0.0648 | 0.1304 | 0.0000 | 2.46 |
| 5 | 0.92 | 0.1433 | 0.4365 | 0.8744 | 0.0001 | 0.365 |
| 6 | 1.01 | 0.1506 | 0.4596 | 0.9209 | 0.0001 | 0.346 |
| 7 | 1.07 | 0.2067 | 0.6269 | overdamped | 0.0001 | 0.254 |
| 8 | 1.22 | 0.0533 | 0.1639 | 0.3287 | 0.0001 | 0.971 |
| 9 | 1.32 | 0.1517 | 0.4601 | 0.9214 | 0.0001 | 0.346 |
| 10 | 1.41 | 0.0418 | 0.1313 | 0.2637 | 0.0001 | 1.21 |
| 11 | 1.45 | 0.0912 | 0.2789 | 0.5591 | 0.0002 | 0.570 |
| 12 | 1.56 | 0.0781 | 0.2385 | 0.4779 | 0.0002 | 0.667 |
| 13 | 1.65 | 0.0540 | 0.1686 | 0.3385 | 0.0002 | 0.943 |
| 14 | 1.69 | 0.0441 | 0.1382 | 0.2778 | 0.0002 | 1.15 |
| 15 | 1.72 | 0.0259 | 0.0836 | 0.1684 | 0.0002 | 1.90 |
| 16 | 1.80 | 0.0440 | 0.1395 | 0.2806 | 0.0002 | 1.14 |
| 17 | 1.84 | 0.0523 | 0.1638 | 0.3290 | 0.0003 | 0.970 |
| 18 | 1.90 | 0.0516 | 0.1597 | 0.3206 | 0.0003 | 0.994 |
| 19 | 1.95 | 0.0711 | 0.2181 | 0.4373 | 0.0004 | 0.729 |
| 20 | 2.02 | 0.0506 | 0.1615 | 0.3255 | 0.0003 | 0.983 |
| 21 | 2.03 | 0.0618 | 0.1953 | 0.3931 | 0.0003 | 0.814 |
| 22 | 2.11 | 0.0304 | 0.0961 | 0.1932 | 0.0007 | 1.64 |
| 23 | 2.18 | 0.0381 | 0.1192 | 0.2394 | 0.0006 | 1.33 |
| 24 | 2.22 | 0.0709 | 0.2170 | 0.4351 | 0.0004 | 0.732 |
| 25 | 2.26 | 0.1083 | 0.3266 | 0.6538 | 0.0005 | 0.486 |
| 26 | 2.27 | 0.0403 | 0.1250 | 0.2509 | 0.0003 | 1.27 |
| 27 | 2.42 | 0.0530 | 0.1645 | 0.3303 | 0.0008 | 0.963 |
| 28 | 2.47 | 0.0455 | 0.1419 | 0.2849 | 0.0006 | 1.12 |
| 29 | 2.50 | 0.0310 | 0.0962 | 0.1932 | 0.0007 | 1.64 |
| 30 | 2.55 | 0.0436 | 0.1355 | 0.2720 | 0.0009 | 1.17 |
| 31 | 2.58 | 0.0475 | 0.1517 | 0.3056 | 0.0004 | 1.05 |
| 32 | 2.65 | 0.0508 | 0.1619 | 0.3262 | 0.0008 | 0.979 |
| 33 | 2.67 | 0.0496 | 0.1583 | 0.3190 | 0.0004 | 1.00 |
| 34 | 2.72 | 0.0373 | 0.1172 | 0.2356 | 0.0007 | 1.35 |
| 35 | 2.74 | 0.0287 | 0.0931 | 0.1880 | 0.0009 | 1.69 |
| 36 | 2.80 | 0.0465 | 0.1487 | 0.2999 | 0.0013 | 1.06 |
| 37 | 2.84 | 0.0532 | 0.1645 | 0.3302 | 0.0012 | 0.960 |
| 38 | 2.87 | 0.0409 | 0.1279 | 0.2572 | 0.0015 | 1.23 |
| 39 | 2.89 | 0.0502 | 0.1588 | 0.3195 | 0.0008 | 0.997 |
| 40 | 2.93 | 0.0386 | 0.1228 | 0.2474 | 0.0010 | 1.28 |
| 41 | 2.97 | 0.0475 | 0.1501 | 0.3021 | 0.0006 | 1.06 |
| 42 | 3.01 | 0.0375 | 0.1173 | 0.2358 | 0.0014 | 1.34 |
| 43 | 3.05 | 0.0434 | 0.1364 | 0.2743 | 0.0011 | 1.16 |
| 44 | 3.12 | 0.0438 | 0.1360 | 0.2732 | 0.0008 | 1.16 |
| 45 | 3.19 | 0.0556 | 0.1693 | 0.3394 | 0.0013 | 0.933 |
| 46 | 3.20 | 0.0440 | 0.1362 | 0.2734 | 0.0014 | 1.16 |
| 47 | 3.25 | 0.0347 | 0.1096 | 0.2206 | 0.0012 | 1.44 |
| 48 | 3.32 | 0.0510 | 0.1633 | 0.3293 | 0.0017 | 0.965 |
| 49 | 3.33 | 0.0473 | 0.1455 | 0.2919 | 0.0012 | 1.09 |
| 50 | 3.45 | 0.0366 | 0.1130 | 0.2270 | 0.0016 | 1.39 |
| 51 | 3.52 | 0.0491 | 0.1489 | 0.2983 | 0.0012 | 1.06 |
| 52 | 3.60 | 0.0451 | 0.1389 | 0.2788 | 0.0012 | 1.14 |
| 53 | 3.71 | 0.0525 | 0.1553 | 0.3103 | 0.0022 | 1.01 |
| 54 | 3.72 | 0.0578 | 0.1720 | 0.3439 | 0.0020 | 0.915 |
| 55 | 3.75 | 0.0605 | 0.1810 | 0.3622 | 0.0015 | 0.872 |
| 56 | 3.77 | 0.0545 | 0.1619 | 0.3238 | 0.0016 | 0.973 |
| 57 | 3.84 | 0.0513 | 0.1543 | 0.3090 | 0.0017 | 1.02 |
| 58 | 3.88 | 0.0744 | 0.2290 | 0.4600 | 0.0017 | 0.690 |
| 59 | 3.91 | 0.0637 | 0.1887 | 0.3772 | 0.0019 | 0.835 |
| 60 | 3.93 | 0.0593 | 0.1745 | 0.3486 | 0.0046 | 0.889 |
| 61 | 4.03 | 0.0447 | 0.1309 | 0.2614 | 0.0036 | 1.18 |
| 62 | 4.08 | 0.0557 | 0.1644 | 0.3286 | 0.0019 | 0.957 |
| 63 | 4.12 | 0.0558 | 0.1640 | 0.3277 | 0.0001 | 0.970 |
| 64 | 4.22 | 0.0628 | 0.1855 | 0.3709 | 0.0006 | 0.855 |
| 65 | 4.38 | 0.0701 | 0.2065 | 0.4128 | 0.0068 | 0.746 |
| 66 | 4.40 | 0.0664 | 0.2001 | 0.4011 | 0.0021 | 0.787 |
| 67 | 4.45 | 0.0668 | 0.2018 | 0.4047 | 0.0067 | 0.763 |
| 68 | 4.63 | 0.0807 | 0.2419 | 0.4847 | 0.0185 | 0.611 |
| 69 | 5.04 | 0.0588 | 0.1717 | 0.3428 | 0.0589 | 0.690 |
| 70 | 5.28 | 0.1667 | 0.5186 | 1.0428 | 0.0296 | 0.290 |
| 71 | 5.82 | 0.1991 | 0.6122 | 1.2304 | 0.1235 | 0.216 |
| 72 | 6.28 | 0.1754 | 0.5237 | 1.0488 | 0.0000 | 0.304 |
| 73 | 6.38 | 0.1468 | 0.4108 | 0.8165 | 0.1376 | 0.290 |
| 74 | 6.78 | 0.1229 | 0.3374 | 0.6693 | 0.0000 | 0.472 |
| 75 | 7.27 | 0.1371 | 0.3889 | 0.7740 | 0.0704 | 0.347 |
| 76 | 7.32 | 0.1568 | 0.4375 | 0.8687 | 0.0197 | 0.348 |
| 77 | 7.86 | 0.1783 | 0.4700 | 0.9270 | 0.1002 | 0.279 |
| 78 | 8.11 | 0.1486 | 0.3950 | 0.7796 | 0.0050 | 0.398 |
| 79 | 8.52 | 0.0962 | 0.2450 | 0.4811 | 0.1593 | 0.394 |
| 80 | 8.63 | 0.1514 | 0.3737 | 0.7309 | 0.0000 | 0.426 |
| 81 | 8.85 | 0.1558 | 0.3758 | 0.7328 | 0.0549 | 0.370 |

Over the whole mesh at 300 K, with the branches numbered by frequency and the means weighted by heat capacity:

| Branch | Mean THz | Heat capacity (kJ/(m³ K)) | Mean speed (km/s) | Mean width (THz) | Particle conductivity (mW/(m K)) |
| --- | --- | --- | --- | --- | --- |
| 1 | 0.52 | 16.2 | 0.733 | 0.2645 | 11.5 |
| 2 | 0.62 | 16.2 | 0.685 | 0.2350 | 14.6 |
| 3 | 0.75 | 16.2 | 0.652 | 0.1532 | 13.6 |
| 4 | 0.86 | 16.2 | 0.505 | 0.1202 | 3.3 |
| 5 | 0.96 | 16.2 | 0.465 | 0.1933 | 2.4 |
| 6 | 1.04 | 16.2 | 0.384 | 0.2585 | 1.1 |
| 7 | 1.12 | 16.2 | 0.305 | 0.2848 | 0.5 |
| 8 | 1.19 | 16.2 | 0.324 | 0.2545 | 0.5 |
| 9 | 1.27 | 16.2 | 0.350 | 0.2682 | 0.6 |
| 10 | 1.35 | 16.2 | 0.323 | 0.2287 | 0.7 |
| 11 | 1.42 | 16.2 | 0.334 | 0.1900 | 0.7 |
| 12 | 1.50 | 16.2 | 0.363 | 0.1847 | 0.9 |
| 13 | 1.57 | 16.2 | 0.364 | 0.1685 | 0.9 |
| 14 | 1.64 | 16.2 | 0.353 | 0.1630 | 0.9 |
| 15 | 1.72 | 16.2 | 0.294 | 0.1567 | 0.6 |
| 16 | 1.78 | 16.2 | 0.293 | 0.1639 | 0.6 |
| 17 | 1.84 | 16.1 | 0.271 | 0.1691 | 0.5 |
| 18 | 1.89 | 16.1 | 0.242 | 0.1499 | 0.5 |
| 19 | 1.96 | 16.1 | 0.259 | 0.1876 | 0.4 |
| 20 | 2.01 | 16.1 | 0.250 | 0.1706 | 0.4 |
| 21 | 2.07 | 16.1 | 0.251 | 0.1415 | 0.5 |
| 22 | 2.12 | 16.1 | 0.245 | 0.1356 | 0.5 |
| 23 | 2.18 | 16.1 | 0.253 | 0.1372 | 0.5 |
| 24 | 2.25 | 16.1 | 0.256 | 0.1401 | 0.6 |
| 25 | 2.30 | 16.1 | 0.238 | 0.1372 | 0.5 |
| 26 | 2.35 | 16.1 | 0.257 | 0.1515 | 0.5 |
| 27 | 2.41 | 16.1 | 0.206 | 0.1492 | 0.3 |
| 28 | 2.45 | 16.1 | 0.218 | 0.1502 | 0.3 |
| 29 | 2.51 | 16.1 | 0.209 | 0.1391 | 0.3 |
| 30 | 2.55 | 16.0 | 0.215 | 0.1427 | 0.3 |
| 31 | 2.60 | 16.0 | 0.203 | 0.1369 | 0.3 |
| 32 | 2.64 | 16.0 | 0.216 | 0.1392 | 0.3 |
| 33 | 2.69 | 16.0 | 0.213 | 0.1414 | 0.3 |
| 34 | 2.74 | 16.0 | 0.183 | 0.1367 | 0.3 |
| 35 | 2.78 | 16.0 | 0.191 | 0.1391 | 0.3 |
| 36 | 2.82 | 16.0 | 0.189 | 0.1401 | 0.3 |
| 37 | 2.86 | 16.0 | 0.185 | 0.1452 | 0.3 |
| 38 | 2.90 | 16.0 | 0.188 | 0.1419 | 0.3 |
| 39 | 2.94 | 16.0 | 0.212 | 0.1383 | 0.3 |
| 40 | 2.99 | 16.0 | 0.215 | 0.1403 | 0.4 |
| 41 | 3.03 | 16.0 | 0.208 | 0.1448 | 0.3 |
| 42 | 3.07 | 15.9 | 0.210 | 0.1487 | 0.3 |
| 43 | 3.12 | 15.9 | 0.215 | 0.1443 | 0.3 |
| 44 | 3.16 | 15.9 | 0.214 | 0.1462 | 0.3 |
| 45 | 3.20 | 15.9 | 0.193 | 0.1459 | 0.3 |
| 46 | 3.25 | 15.9 | 0.221 | 0.1438 | 0.3 |
| 47 | 3.30 | 15.9 | 0.193 | 0.1444 | 0.3 |
| 48 | 3.33 | 15.9 | 0.189 | 0.1442 | 0.3 |
| 49 | 3.38 | 15.9 | 0.244 | 0.1508 | 0.4 |
| 50 | 3.44 | 15.9 | 0.221 | 0.1514 | 0.3 |
| 51 | 3.50 | 15.8 | 0.221 | 0.1513 | 0.3 |
| 52 | 3.54 | 15.8 | 0.199 | 0.1532 | 0.3 |
| 53 | 3.61 | 15.8 | 0.219 | 0.1571 | 0.3 |
| 54 | 3.67 | 15.8 | 0.175 | 0.1573 | 0.2 |
| 55 | 3.72 | 15.8 | 0.143 | 0.1688 | 0.1 |
| 56 | 3.77 | 15.8 | 0.212 | 0.1788 | 0.3 |
| 57 | 3.83 | 15.8 | 0.198 | 0.1891 | 0.2 |
| 58 | 3.87 | 15.8 | 0.177 | 0.1888 | 0.2 |
| 59 | 3.92 | 15.7 | 0.176 | 0.1733 | 0.2 |
| 60 | 3.97 | 15.7 | 0.159 | 0.1664 | 0.2 |
| 61 | 4.02 | 15.7 | 0.157 | 0.1802 | 0.1 |
| 62 | 4.09 | 15.7 | 0.148 | 0.1753 | 0.1 |
| 63 | 4.19 | 15.7 | 0.171 | 0.1844 | 0.2 |
| 64 | 4.27 | 15.6 | 0.205 | 0.2000 | 0.2 |
| 65 | 4.36 | 15.6 | 0.139 | 0.1910 | 0.1 |
| 66 | 4.42 | 15.6 | 0.125 | 0.2085 | 0.1 |
| 67 | 4.48 | 15.6 | 0.207 | 0.2082 | 0.2 |
| 68 | 4.64 | 15.5 | 0.078 | 0.2755 | 0.0 |
| 69 | 5.03 | 15.4 | 0.060 | 0.2231 | 0.0 |
| 70 | 5.46 | 15.3 | 0.505 | 0.4751 | 0.6 |
| 71 | 5.85 | 15.1 | 0.170 | 0.8533 | 0.0 |
| 72 | 6.41 | 14.9 | 0.348 | 0.5603 | 0.2 |
| 73 | 6.58 | 14.8 | 0.436 | 0.5752 | 0.4 |
| 74 | 6.92 | 14.7 | 0.365 | 0.4735 | 0.3 |
| 75 | 7.26 | 14.6 | 0.271 | 0.6324 | 0.2 |
| 76 | 7.52 | 14.4 | 0.509 | 0.4074 | 0.7 |
| 77 | 7.93 | 14.3 | 0.531 | 0.5222 | 0.7 |
| 78 | 8.25 | 14.1 | 0.355 | 0.5537 | 0.2 |
| 79 | 8.47 | 14.0 | 0.335 | 0.4694 | 0.2 |
| 80 | 8.68 | 13.9 | 0.263 | 0.6557 | 0.2 |
| 81 | 8.95 | 13.8 | 0.702 | 0.4089 | 1.0 |

The heat capacity comes to 1.28 MJ/(m³ K), and the last column to 0.0739 W/(m K). The mean mode moves at 0.27 km/s and has a width of 0.22 THz, against a mean spacing between branches of 9.24/81 = 0.11 THz. Weighted by the particle conductivity, the median speed is 1.07 km/s, the median lifetime 2.3 ps and the median mean free path 2.2 nm.

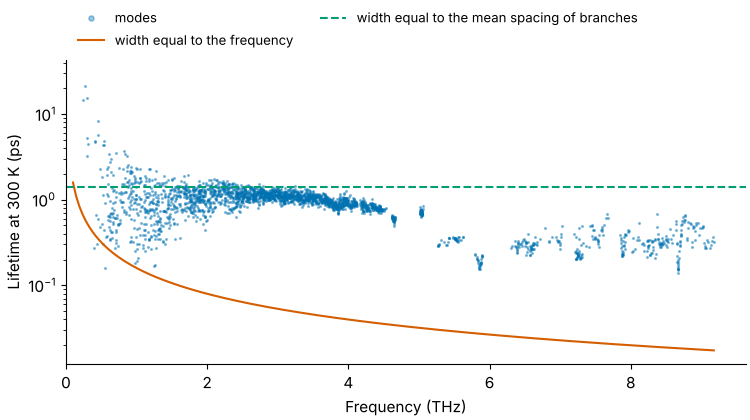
The lifetimes at 300 K of 2,500 modes of S1, picked at random from the mesh's distinct wave vectors. Modes below the dashed line overlap their neighbours, as do some above it where branches crowd. Below the solid line a mode would hardly oscillate, and 3 of those drawn lie there.

### The conductivity

Conductivities are in W/(m K). x, y and z are the Cartesian axes in which the conventional cell's unit vectors are a = (1.000, 0.000, 0.000), b = (0.006, 1.000, 0.000), c = (0.181, 0.210, 0.961).

| T (K) | xx | yy | zz | yz | xz | xy | Mean as particles | Mean between branches | Mean in total | Width ÷ frequency, capped at 100%, mean by heat capacity |
| --- | --- | --- | --- | --- | --- | --- | --- | --- | --- | --- |
| 50 | 0.439 | 0.524 | 0.534 | 0.113 | −0.004 | −0.019 | 0.422 | 0.077 | 0.499 | 1.6% |
| 100 | 0.338 | 0.365 | 0.378 | 0.070 | −0.013 | −0.004 | 0.213 | 0.148 | 0.361 | 2.9% |
| 150 | 0.312 | 0.324 | 0.340 | 0.058 | −0.015 | −0.001 | 0.144 | 0.181 | 0.325 | 4.2% |
| 200 | 0.300 | 0.305 | 0.322 | 0.051 | −0.015 | 0.000 | 0.109 | 0.199 | 0.309 | 5.6% |
| 300 | 0.286 | 0.286 | 0.302 | 0.043 | −0.015 | 0.002 | 0.074 | 0.217 | 0.291 | 8.2% |
| 400 | 0.279 | 0.277 | 0.290 | 0.038 | −0.014 | 0.002 | 0.056 | 0.226 | 0.282 | 10.8% |
| 500 | 0.273 | 0.272 | 0.282 | 0.034 | −0.013 | 0.003 | 0.045 | 0.231 | 0.276 | 13.3% |
| 600 | 0.270 | 0.268 | 0.275 | 0.031 | −0.013 | 0.003 | 0.037 | 0.233 | 0.271 | 15.8% |
| 750 | 0.265 | 0.263 | 0.267 | 0.027 | −0.012 | 0.003 | 0.030 | 0.235 | 0.265 | 19.3% |
| 900 | 0.261 | 0.260 | 0.261 | 0.024 | −0.011 | 0.004 | 0.025 | 0.235 | 0.261 | 22.7% |

At 300 K the principal values are 0.247, 0.287 and 0.340, and the terms between branches give 75% of the mean. From 300 to 600 K the mean goes as T to the power −0.11, where particles with a classical heat capacity would give −1. The value at 50 K hangs on few modes, and is the least sure.

With the heat capacity C, the mean conductivity gives the diffusivity κ/C, which sets how fast a change of temperature spreads, and the effusivity √(κC), which sets how much heat a surface takes up.

| T (K) | κ (W/(m K)) | C (MJ/(m³ K)) | Diffusivity (mm²/s) | Effusivity (W √s/(m² K)) |
| --- | --- | --- | --- | --- |
| 100 | 0.361 | 1.04 | 0.347 | 610 |
| 300 | 0.291 | 1.28 | 0.228 | 610 |
| 600 | 0.271 | 1.31 | 0.207 | 590 |

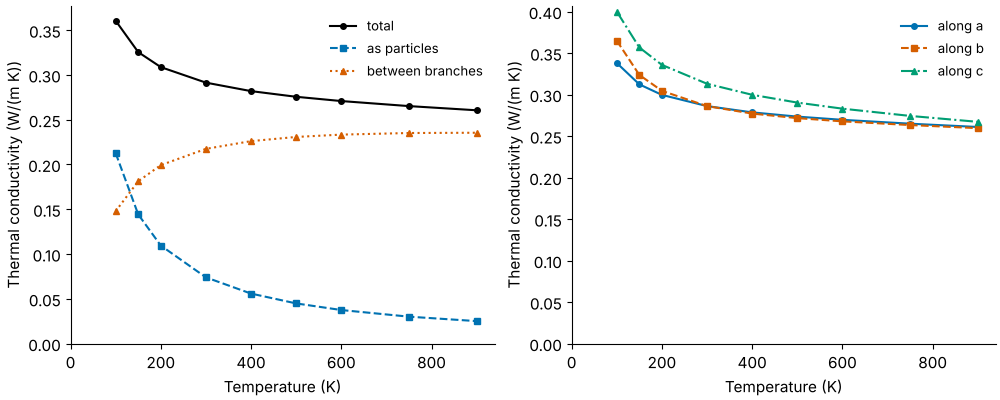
The lattice's thermal conductivity of S1, from the first run (on a mesh, with Lorentzian lines), as the mean over directions with its two parts (left), and in total along the conventional cell's axes (right).

### Which phonons carry it

| Frequency (THz) | Particle conductivity at 300 K (mW/(m K)) |
| --- | --- |
| 0.00 to 0.46 | 20.8 |
| 0.46 to 0.92 | 23.3 |
| 0.92 to 1.39 | 4.9 |
| 1.39 to 1.85 | 5.0 |
| 1.85 to 2.31 | 3.9 |
| 2.31 to 2.77 | 3.2 |
| 2.77 to 3.24 | 3.3 |
| 3.24 to 3.70 | 2.6 |
| 3.70 to 4.16 | 1.4 |
| 4.16 to 4.62 | 0.8 |
| 4.62 to 5.08 | 0.0 |
| 5.08 to 5.55 | 0.5 |
| 5.55 to 6.01 | 0.1 |
| 6.01 to 6.47 | 0.2 |
| 6.47 to 6.93 | 0.6 |
| 6.93 to 7.39 | 0.3 |
| 7.39 to 7.86 | 0.7 |
| 7.86 to 8.32 | 0.9 |
| 8.32 to 8.78 | 0.4 |
| 8.78 to 9.24 | 1.0 |

| Mean free path up to (nm) | Share of the particle conductivity |
| --- | --- |
| 0.060 | 0.2% |
| 0.12 | 1.6% |
| 0.24 | 10.0% |
| 0.48 | 30.4% |
| 0.96 | 42.0% |
| 1.9 | 49.3% |
| 3.9 | 55.8% |
| 7.7 | 66.5% |
| 15 | 74.4% |
| 31 | 97.0% |

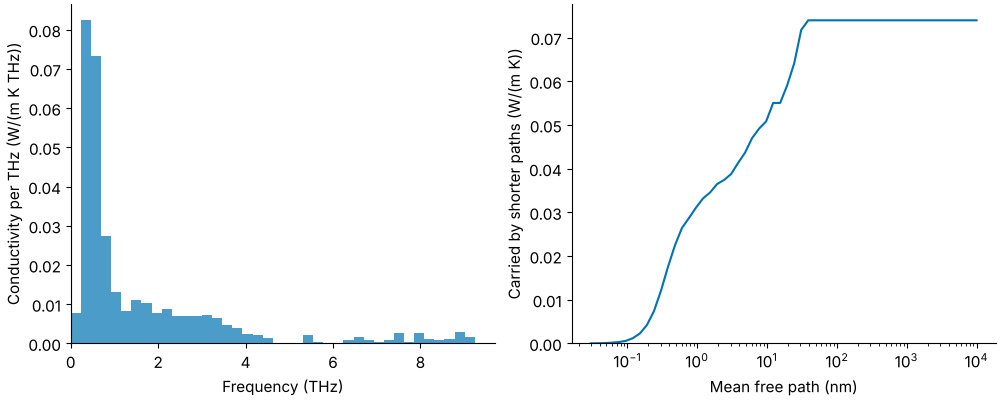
Which phonons of S1 carry the particle part of the conductivity at 300 K, by frequency (left) and accumulated over mean free path (right). Half of it comes from under 0.7 THz, and half from paths shorter than 2.2 nm.

Walls a distance L apart add a rate of about v/L to each mode. This is the mean conductivity with them, taking the terms between branches as unchanged, beside that of an isotopically pure crystal.

| T (K) | Large crystal | L = 10 nm | L = 30 nm | L = 100 nm | L = 1,000 nm | No isotopes |
| --- | --- | --- | --- | --- | --- | --- |
| 100 | 0.361 | 0.258 | 0.291 | 0.324 | 0.355 | 0.364 |
| 300 | 0.291 | 0.270 | 0.279 | 0.286 | 0.291 | 0.293 |
| 600 | 0.271 | 0.263 | 0.267 | 0.270 | 0.271 | 0.271 |

### Convergence

At 300 K, as means over directions in W/(m K):

| Run | Wave vectors | Range of the constants (Å) | As particles | Between branches | Total |
| --- | --- | --- | --- | --- | --- |
| Main | 224 | 6.95 | 0.074 | 0.217 | 0.291 |
| Coarser mesh | 90 | 6.95 | 0.069 | 0.216 | 0.285 |
| Coarser mesh and shorter range | 90 | 5.69 | 0.072 | 0.216 | 0.287 |

The bar below also uses the test against r²SCAN+rVV10 that was made for the thermal expansion, in which the potential's harmonic forces were 0.98 times DFT's, and its anharmonic ones 1.01 times.

The runs' differences give an error bar on the mean at 300 K. Where the finer mesh gives more, what a mesh misses is taken to go as its spacing. The particle part goes as the harmonic constants to the power 3.5, over the square of the cubic ones, and the coherence roughly as the root of the harmonic ones. Scaling each set to match DFT's forces gives the last two rows.

| Source | Arithmetic | Change (W/(m K)) |
| --- | --- | --- |
| Mesh, carried on to an endless one | (0.291 − 0.285)/(∛(224/90) − 1) | 0.017 |
| Range of the constants | 0.287 − 0.285 | 0.002 |
| The potential against DFT, in the particle part | 0.074 × (1.01²/0.98^3.5 − 1) | 0.007 |
| The potential against DFT, in the coherence | 0.217 × (1/√0.98 − 1) | 0.002 |

The root of the sum of their squares is 0.019 W/(m K).

A finite mesh misses the longest sound waves, and relaxation times treat collisions that keep the crystal momentum as if they resisted the flow. Both tend to make the value too low, and leaving out four-phonon scattering and defects makes it too high.

## The polymorph's values

At 300 K the mean is 0.291 ± 0.019 W/(m K). That bar is the mean's alone, and covers the mesh and the range of the third-order constants, and the potential's difference from DFT. It doesn't cover the harmonic supercell's size, four-phonon scattering, the shift of frequencies with temperature or defects, which may matter more.

At 300 K S1 conducts 0.286, 0.286 and 0.313 W/(m K) along its conventional axes a, b and c. Half of its particle part comes from mean free paths under 2.2 nm, and grains of 30 nm would bring the mean down to 0.279 W/(m K).

In S1 the modes' widths at 300 K average 8% of their frequencies, counting none as over 100%, and modes wider than their frequency hold 0.2% of the heat capacity. The theory takes the widths to be small, so the value is far rougher than its bar. In S1 46% of the rms force at 300 K isn't harmonic, so its values at that temperature and above are rough. No separate long-range electric term is added to the phonons, so the splitting of longitudinal from transverse optical modes is missing at Γ and rough near it. The values are for a perfect crystal, and assume that the phase survives at each temperature.




Further known sources of error: the mesh of k-points or wave vectors.